# Fermi surface and conduction: LuGa2W3, polymorph S1

The bands are VASP's, in r²SCAN, with a Hubbard U where the polymorph has one.

LuGa2W3 is treated as an alloy, with no charges.

## Fermi surface and conduction of LuGa2W3 (S1)

The values are those of state S1, which stands for the polymorph.

The cell, in Å, is the one relaxed in r²SCAN+rVV10, with 24 atoms. Tensors are in its Cartesian frame.

```
    0.0000    -4.4079     0.0000
   -6.5682     0.0000     0.0018
    1.6436     0.0000   -14.1686
```

The density was found in r²SCAN without spin polarisation or U, in VASP, with plane waves to 500 eV on a 7×5×3 mesh. The levels were then calculated on a 16×10×6 mesh, at 288 distinct points, and BoltzTraP2's Fourier series carried them to a 125×75×35 one. All that took 6024 s on 16 CPUs (AMD EPYC). These are the levels of the 8 bands that come nearest to the Fermi level, in eV from VASP's value of it, at the 120 points where one is nearest.

| k | Band 183 | Band 184 | Band 185 | Band 186 | Band 187 | Band 188 | Band 189 | Band 190 |
| --- | --- | --- | --- | --- | --- | --- | --- | --- |
| (0.312, 0.1, 0.167) | −0.595 | −0.531 | −0.338 | 0.001 | 0.394 | 0.548 | 0.801 | 0.927 |
| (0.125, 0, 0.5) | −0.588 | −0.510 | −0.456 | −0.037 | −0.001 | 0.799 | 0.805 | 0.925 |
| (0, 0.4, 0) | −0.746 | −0.535 | −0.356 | −0.188 | −0.002 | 0.360 | 0.502 | 0.590 |
| (0.5, 0, 0.333) | −0.343 | −0.343 | −0.231 | −0.231 | −0.002 | −0.002 | 0.475 | 0.475 |
| (0, 0.3, 0.333) | −0.613 | −0.517 | −0.428 | −0.328 | −0.002 | 0.305 | 0.361 | 0.504 |
| (0.125, 0, 0) | −0.599 | −0.507 | −0.286 | −0.205 | −0.003 | 0.672 | 0.888 | 1.085 |
| (0.438, 0.2, 0.333) | −0.702 | −0.646 | −0.538 | −0.446 | 0.003 | 0.233 | 0.590 | 0.664 |
| (0.312, 0.2, 0.5) | −0.730 | −0.691 | −0.256 | −0.003 | 0.503 | 0.592 | 0.721 | 0.763 |
| (0.062, 0.1, 0.167) | −0.653 | −0.397 | −0.321 | −0.269 | 0.006 | 0.435 | 0.756 | 0.856 |
| (0.312, 0, 0.167) | −0.588 | −0.550 | −0.423 | 0.007 | 0.306 | 0.641 | 0.812 | 0.832 |
| (0.188, 0, 0.5) | −0.782 | −0.544 | −0.269 | 0.007 | 0.248 | 0.802 | 0.869 | 0.994 |
| (0.438, 0.1, 0) | −0.531 | −0.422 | −0.311 | −0.293 | −0.064 | −0.008 | 0.364 | 0.572 |
| (0.188, −0.2, 0.167) | −0.720 | −0.614 | −0.335 | 0.008 | 0.421 | 0.539 | 0.729 | 0.940 |
| (0.125, 0.2, 0.333) | −0.713 | −0.425 | −0.372 | −0.008 | 0.198 | 0.399 | 0.430 | 1.042 |
| (0.438, 0.2, 0) | −0.715 | −0.649 | −0.544 | −0.443 | −0.097 | 0.009 | 0.687 | 0.736 |
| (0.188, −0.1, 0.333) | −0.818 | −0.546 | −0.295 | 0.009 | 0.430 | 0.744 | 0.951 | 0.960 |
| (0.312, −0.1, 0.167) | −0.588 | −0.529 | −0.349 | 0.010 | 0.410 | 0.533 | 0.811 | 0.929 |
| (0.188, −0.3, 0.333) | −0.818 | −0.677 | −0.587 | 0.012 | 0.447 | 0.571 | 0.731 | 0.788 |
| (0.062, 0, 0.5) | −0.504 | −0.467 | −0.268 | −0.198 | −0.012 | 0.588 | 0.779 | 0.904 |
| (0.062, 0.5, 0.5) | −0.650 | −0.400 | −0.177 | −0.156 | 0.012 | 0.175 | 0.600 | 0.632 |
| (0.125, 0.2, 0.5) | −0.721 | −0.562 | −0.395 | −0.013 | 0.297 | 0.416 | 0.628 | 1.000 |
| (0.312, 0, 0) | −0.579 | −0.573 | −0.423 | 0.014 | 0.360 | 0.607 | 0.808 | 0.852 |
| (0.312, 0.2, 0) | −0.751 | −0.743 | −0.242 | −0.014 | 0.341 | 0.656 | 0.768 | 0.849 |
| (0.188, −0.2, 0.333) | −0.771 | −0.567 | −0.397 | 0.014 | 0.513 | 0.600 | 0.819 | 0.936 |
| (0.312, 0.2, 0.333) | −0.727 | −0.704 | −0.254 | −0.015 | 0.487 | 0.612 | 0.709 | 0.795 |
| (0.188, 0.1, 0.5) | −0.766 | −0.527 | −0.307 | 0.015 | 0.338 | 0.713 | 0.863 | 1.008 |
| (0.188, 0.3, 0.167) | −0.800 | −0.679 | −0.472 | 0.016 | 0.373 | 0.548 | 0.692 | 0.753 |
| (0.188, 0, 0.333) | −0.807 | −0.544 | −0.275 | 0.017 | 0.316 | 0.669 | 0.911 | 1.042 |
| (0.062, 0.1, 0) | −0.620 | −0.433 | −0.302 | −0.227 | 0.018 | 0.517 | 0.907 | 0.945 |
| (0.312, −0.2, 0.167) | −0.770 | −0.738 | −0.242 | −0.020 | 0.366 | 0.648 | 0.758 | 0.906 |
| (0.25, 0.1, 0.333) | −0.784 | −0.566 | −0.189 | 0.020 | 0.564 | 0.727 | 0.744 | 0.764 |
| (0.125, 0.3, 0.5) | −0.814 | −0.669 | −0.389 | 0.020 | 0.114 | 0.566 | 0.721 | 0.861 |
| (0.312, 0.1, 0) | −0.591 | −0.530 | −0.359 | 0.021 | 0.450 | 0.488 | 0.820 | 0.937 |
| (0.25, 0.5, 0) | −1.068 | −1.051 | −0.493 | −0.427 | 0.021 | 0.094 | 0.820 | 0.848 |
| (0.5, −0.2, 0.333) | −0.626 | −0.626 | −0.589 | −0.589 | −0.021 | −0.021 | 0.705 | 0.705 |
| (0.188, 0.2, 0) | −0.647 | −0.633 | −0.287 | 0.022 | 0.380 | 0.480 | 0.556 | 0.935 |
| (0.125, 0.3, 0.333) | −0.718 | −0.558 | −0.392 | −0.024 | 0.294 | 0.343 | 0.566 | 0.893 |
| (0.375, 0, 0.167) | −0.366 | −0.347 | −0.333 | −0.273 | 0.025 | 0.409 | 0.608 | 0.706 |
| (0.125, 0.1, 0.333) | −0.601 | −0.459 | −0.380 | −0.037 | 0.025 | 0.460 | 0.704 | 1.127 |
| (0.062, 0.2, 0.333) | −0.603 | −0.379 | −0.315 | −0.154 | 0.025 | 0.228 | 0.481 | 0.696 |
| (0.312, −0.2, 0.333) | −0.773 | −0.723 | −0.249 | −0.025 | 0.456 | 0.629 | 0.729 | 0.875 |
| (0.125, 0.2, 0.167) | −0.668 | −0.454 | −0.341 | 0.026 | 0.142 | 0.191 | 0.583 | 1.049 |
| (0, −0.4, 0.167) | −0.815 | −0.615 | −0.366 | −0.153 | −0.027 | 0.432 | 0.532 | 0.857 |
| (0.312, 0.2, 0.167) | −0.741 | −0.733 | −0.246 | −0.028 | 0.410 | 0.637 | 0.741 | 0.879 |
| (0.438, −0.1, 0.167) | −0.528 | −0.473 | −0.317 | −0.287 | −0.079 | 0.029 | 0.365 | 0.573 |
| (0.125, 0.1, 0.5) | −0.620 | −0.507 | −0.449 | −0.029 | 0.123 | 0.617 | 0.739 | 1.027 |
| (0.188, 0.1, 0.333) | −0.704 | −0.537 | −0.286 | 0.030 | 0.295 | 0.522 | 0.847 | 0.964 |
| (0.188, 0.4, 0.167) | −0.881 | −0.774 | −0.533 | −0.032 | 0.241 | 0.667 | 0.699 | 0.840 |
| (0.25, 0.5, 0.167) | −1.079 | −1.029 | −0.485 | −0.398 | 0.033 | 0.174 | 0.629 | 0.896 |
| (0.25, 0.4, 0.5) | −0.932 | −0.885 | −0.759 | −0.033 | 0.240 | 0.465 | 0.537 | 0.643 |
| (0.25, 0.3, 0.167) | −0.843 | −0.799 | −0.538 | 0.034 | 0.427 | 0.619 | 0.738 | 0.819 |
| (0.062, −0.4, 0.333) | −0.781 | −0.501 | −0.354 | −0.314 | 0.034 | 0.475 | 0.677 | 0.859 |
| (0.5, 0.1, 0.5) | −0.400 | −0.400 | −0.333 | −0.333 | −0.034 | −0.034 | 0.506 | 0.506 |
| (0.438, −0.2, 0.167) | −0.748 | −0.648 | −0.553 | −0.445 | −0.095 | 0.035 | 0.678 | 0.743 |
| (0.312, −0.1, 0.333) | −0.586 | −0.536 | −0.297 | −0.035 | 0.368 | 0.543 | 0.767 | 0.946 |
| (0.438, 0.2, 0.5) | −0.740 | −0.644 | −0.549 | −0.445 | 0.035 | 0.267 | 0.553 | 0.627 |
| (0, 0.4, 0.333) | −0.664 | −0.575 | −0.364 | −0.148 | −0.038 | 0.237 | 0.585 | 0.640 |
| (0.062, 0.5, 0.333) | −0.646 | −0.409 | −0.304 | −0.175 | 0.039 | 0.332 | 0.565 | 0.649 |
| (0.312, 0.5, 0) | −1.183 | −1.093 | −0.974 | −0.962 | 0.040 | 0.149 | 0.762 | 0.811 |
| (0.062, 0.1, 0.333) | −0.682 | −0.380 | −0.280 | −0.199 | −0.043 | 0.465 | 0.627 | 0.850 |
| (0.125, 0.4, 0.333) | −0.686 | −0.537 | −0.390 | −0.043 | 0.237 | 0.420 | 0.571 | 0.886 |
| (0.188, −0.1, 0.167) | −0.783 | −0.564 | −0.292 | 0.044 | 0.425 | 0.634 | 0.888 | 1.000 |
| (0.25, 0.3, 0.333) | −0.803 | −0.733 | −0.580 | 0.044 | 0.512 | 0.665 | 0.683 | 0.818 |
| (0.25, 0.1, 0.5) | −0.791 | −0.560 | −0.132 | −0.044 | 0.557 | 0.743 | 0.784 | 0.904 |
| (0.188, 0.3, 0) | −0.818 | −0.723 | −0.408 | −0.046 | 0.339 | 0.491 | 0.658 | 0.774 |
| (0.188, 0.1, 0.167) | −0.692 | −0.559 | −0.254 | 0.046 | 0.316 | 0.454 | 0.740 | 1.026 |
| (0.25, −0.1, 0.333) | −0.800 | −0.573 | −0.225 | 0.046 | 0.633 | 0.709 | 0.818 | 0.942 |
| (0.062, 0.3, 0.167) | −0.625 | −0.371 | −0.311 | −0.278 | −0.048 | 0.238 | 0.485 | 0.698 |
| (0.25, 0.2, 0.333) | −0.753 | −0.642 | −0.271 | 0.048 | 0.597 | 0.707 | 0.785 | 0.839 |
| (0.188, 0.2, 0.167) | −0.671 | −0.549 | −0.323 | 0.050 | 0.389 | 0.448 | 0.538 | 0.926 |
| (0.25, 0, 0.333) | −0.829 | −0.521 | −0.254 | 0.050 | 0.570 | 0.715 | 0.787 | 0.846 |
| (0.438, −0.2, 0.333) | −0.756 | −0.645 | −0.557 | −0.449 | −0.052 | 0.153 | 0.638 | 0.746 |
| (0.062, 0.2, 0.5) | −0.836 | −0.491 | −0.323 | −0.127 | 0.053 | 0.358 | 0.563 | 0.915 |
| (0.25, 0.2, 0.5) | −0.750 | −0.634 | −0.276 | 0.053 | 0.603 | 0.770 | 0.816 | 0.910 |
| (0.438, 0.1, 0.167) | −0.520 | −0.373 | −0.310 | −0.289 | −0.084 | 0.054 | 0.365 | 0.574 |
| (0.5, 0, 0.5) | −0.342 | −0.342 | −0.231 | −0.231 | 0.054 | 0.054 | 0.467 | 0.467 |
| (0.062, 0.4, 0.5) | −0.772 | −0.367 | −0.316 | −0.269 | −0.054 | 0.382 | 0.618 | 0.856 |
| (0.188, −0.3, 0.167) | −0.847 | −0.716 | −0.463 | −0.055 | 0.383 | 0.503 | 0.677 | 0.807 |
| (0, 0.2, 0.167) | −0.558 | −0.400 | −0.346 | −0.056 | 0.083 | 0.113 | 0.224 | 0.640 |
| (0.312, 0.1, 0.333) | −0.600 | −0.539 | −0.269 | −0.056 | 0.363 | 0.516 | 0.761 | 0.963 |
| (0.25, −0.2, 0.333) | −0.759 | −0.668 | −0.265 | 0.056 | 0.589 | 0.685 | 0.831 | 0.919 |
| (0, 0.2, 0.5) | −0.773 | −0.402 | −0.373 | −0.181 | −0.056 | 0.401 | 0.417 | 0.836 |
| (0.188, 0.2, 0.5) | −0.738 | −0.510 | −0.447 | 0.056 | 0.463 | 0.650 | 0.701 | 0.976 |
| (0.125, 0.4, 0.5) | −0.751 | −0.514 | −0.399 | −0.056 | 0.140 | 0.478 | 0.673 | 0.889 |
| (0.188, 0, 0.167) | −0.796 | −0.542 | −0.293 | 0.057 | 0.332 | 0.625 | 0.933 | 1.004 |
| (0.062, 0.2, 0.167) | −0.458 | −0.371 | −0.352 | −0.189 | 0.057 | 0.123 | 0.610 | 0.667 |
| (0.375, 0, 0.333) | −0.361 | −0.341 | −0.318 | −0.273 | −0.057 | 0.412 | 0.635 | 0.708 |
| (0.312, 0.5, 0.167) | −1.195 | −1.061 | −0.989 | −0.894 | 0.058 | 0.171 | 0.593 | 0.898 |
| (0.312, 0, 0.333) | −0.553 | −0.467 | −0.423 | −0.060 | 0.253 | 0.565 | 0.819 | 0.877 |
| (0.062, 0.3, 0.5) | −0.728 | −0.666 | −0.319 | −0.263 | −0.060 | 0.508 | 0.616 | 0.852 |
| (0.125, 0, 0.333) | −0.594 | −0.510 | −0.507 | −0.062 | 0.099 | 0.644 | 0.850 | 1.033 |
| (0.5, 0.2, 0.333) | −0.596 | −0.596 | −0.570 | −0.570 | 0.062 | 0.062 | 0.645 | 0.645 |
| (0.375, 0, 0) | −0.375 | −0.358 | −0.348 | −0.273 | 0.065 | 0.375 | 0.609 | 0.704 |
| (0, −0.3, 0.333) | −0.726 | −0.665 | −0.605 | −0.323 | 0.065 | 0.508 | 0.853 | 0.872 |
| (0.062, 0, 0) | −0.590 | −0.462 | −0.299 | −0.214 | −0.067 | 0.669 | 0.898 | 0.994 |
| (0.438, 0.1, 0.5) | −0.446 | −0.416 | −0.316 | −0.271 | −0.067 | 0.174 | 0.342 | 0.581 |
| (0.188, 0.1, 0) | −0.717 | −0.570 | −0.268 | 0.068 | 0.327 | 0.576 | 0.720 | 1.053 |
| (0.5, 0, 0.167) | −0.345 | −0.345 | −0.231 | −0.231 | −0.068 | −0.068 | 0.480 | 0.480 |
| (0.5, 0.2, 0.167) | −0.608 | −0.608 | −0.565 | −0.565 | −0.068 | −0.068 | 0.726 | 0.726 |
| (0.188, 0.2, 0.333) | −0.683 | −0.499 | −0.418 | 0.069 | 0.413 | 0.500 | 0.658 | 0.933 |
| (0, 0.1, 0.167) | −0.635 | −0.456 | −0.357 | −0.267 | 0.070 | 0.497 | 0.544 | 0.956 |
| (0, −0.4, 0.333) | −0.853 | −0.599 | −0.296 | −0.220 | −0.070 | 0.392 | 0.612 | 0.886 |
| (0.188, 0.4, 0.5) | −0.936 | −0.728 | −0.539 | 0.070 | 0.437 | 0.460 | 0.641 | 0.767 |
| (0.25, 0.2, 0.167) | −0.752 | −0.684 | −0.259 | 0.072 | 0.494 | 0.644 | 0.747 | 0.874 |
| (0.062, 0, 0.333) | −0.576 | −0.466 | −0.432 | −0.172 | 0.072 | 0.617 | 0.803 | 0.963 |
| (0.25, 0.3, 0) | −0.874 | −0.845 | −0.491 | 0.073 | 0.327 | 0.599 | 0.716 | 0.729 |
| (0.188, 0.4, 0.333) | −0.898 | −0.719 | −0.550 | 0.075 | 0.340 | 0.544 | 0.647 | 0.761 |
| (0.188, −0.4, 0.333) | −0.847 | −0.788 | −0.525 | −0.075 | 0.425 | 0.529 | 0.673 | 0.714 |
| (0.438, 0.2, 0.167) | −0.685 | −0.647 | −0.537 | −0.446 | −0.076 | 0.099 | 0.658 | 0.755 |
| (0.312, 0.4, 0.167) | −1.142 | −1.023 | −0.910 | −0.580 | 0.076 | 0.371 | 0.579 | 1.011 |
| (0.25, −0.3, 0.167) | −0.874 | −0.837 | −0.474 | 0.076 | 0.387 | 0.552 | 0.667 | 0.755 |
| (0.125, 0.1, 0) | −0.594 | −0.480 | −0.297 | −0.190 | 0.077 | 0.524 | 0.835 | 1.109 |
| (0.25, −0.4, 0.333) | −0.974 | −0.797 | −0.735 | −0.077 | 0.302 | 0.386 | 0.472 | 0.680 |
| (0.188, 0, 0) | −0.770 | −0.542 | −0.295 | 0.081 | 0.267 | 0.694 | 0.932 | 0.995 |
| (0.438, 0.1, 0.333) | −0.461 | −0.385 | −0.311 | −0.277 | −0.081 | 0.141 | 0.360 | 0.577 |
| (0.188, 0.3, 0.333) | −0.775 | −0.665 | −0.524 | 0.083 | 0.394 | 0.575 | 0.745 | 0.823 |
| (0.062, 0, 0.167) | −0.614 | −0.463 | −0.439 | −0.235 | 0.084 | 0.646 | 0.888 | 0.937 |
| (0.5, 0.1, 0.333) | −0.406 | −0.406 | −0.310 | −0.310 | −0.084 | −0.084 | 0.508 | 0.508 |
| (0, 0.3, 0) | −0.596 | −0.479 | −0.446 | −0.356 | 0.085 | 0.385 | 0.483 | 0.685 |
| (0.125, 0.3, 0.167) | −0.686 | −0.505 | −0.465 | −0.085 | 0.255 | 0.361 | 0.606 | 0.859 |

For the density VASP printed:

```
       N       E                     dE             d eps       ncg     rms          rms(c)
DAV:   1    -0.897253135756E+03   -0.89725E+03   -0.26560E+01 19440   0.362E+01    0.830E+01
DAV:   2    -0.901563335375E+03   -0.43102E+01   -0.68801E+01 20368   0.345E+01    0.353E+01
DAV:   3    -0.900664367617E+03    0.89897E+00   -0.95241E+01 22480   0.605E+01    0.628E+01
DAV:   4    -0.891150739603E+03    0.95136E+01   -0.54769E+01 21432   0.264E+01    0.163E+01
DAV:   5    -0.891051870954E+03    0.98869E-01   -0.10051E+01 21224   0.132E+01    0.328E+01
DAV:   6    -0.891307530520E+03   -0.25566E+00   -0.20644E+00 18736   0.344E+00    0.301E+01
DAV:   7    -0.891329258657E+03   -0.21728E-01   -0.14845E-01 25536   0.960E-01    0.312E+01
DAV:   8    -0.891280324508E+03    0.48934E-01   -0.12424E-01 21040   0.118E+00    0.183E+01
DAV:   9    -0.891176971841E+03    0.10335E+00   -0.14314E-01 21144   0.322E+00    0.150E+01
DAV:  10    -0.891111317920E+03    0.65654E-01   -0.13571E-01 21720   0.378E+00    0.113E+01
DAV:  11    -0.891113946850E+03   -0.26289E-02   -0.87060E-02 19936   0.134E+00    0.111E+01
DAV:  12    -0.891115589246E+03   -0.16424E-02   -0.26376E-02 19088   0.953E-01    0.106E+01
DAV:  13    -0.891107466313E+03    0.81229E-02   -0.16530E-02 20560   0.140E+00    0.870E+00
DAV:  14    -0.891103357808E+03    0.41085E-02   -0.66644E-03 22144   0.421E-01    0.815E+00
DAV:  15    -0.891104937131E+03   -0.15793E-02   -0.15766E-03 18344   0.212E-01    0.859E+00
DAV:  16    -0.891098990871E+03    0.59463E-02   -0.23572E-03 19976   0.542E-01    0.681E+00
DAV:  17    -0.891095746577E+03    0.32443E-02   -0.29608E-03 19248   0.385E-01    0.580E+00
DAV:  18    -0.891096022507E+03   -0.27593E-03   -0.10158E-03 16472   0.114E-01    0.579E+00
DAV:  19    -0.891095513159E+03    0.50935E-03   -0.37382E-05  9232   0.106E-01    0.558E+00
DAV:  20    -0.891090630583E+03    0.48826E-02   -0.10589E-02 19536   0.815E-01    0.431E+00
DAV:  21    -0.891090935540E+03   -0.30496E-03   -0.32476E-03 19536   0.151E-01    0.435E+00
DAV:  22    -0.891091015341E+03   -0.79801E-04   -0.31496E-04 13968   0.869E-02    0.449E+00
DAV:  23    -0.891090878303E+03    0.13704E-03   -0.81551E-05 10056   0.759E-02    0.445E+00
DAV:  24    -0.891089772007E+03    0.11063E-02   -0.48300E-04 14864   0.405E-01    0.416E+00
DAV:  25    -0.891089071766E+03    0.70024E-03   -0.46584E-04 12904   0.370E-01    0.390E+00
DAV:  26    -0.891089016092E+03    0.55675E-04   -0.26451E-04 11368   0.779E-02    0.387E+00
DAV:  27    -0.891089026048E+03   -0.99568E-05   -0.27997E-05  8080   0.460E-02    0.388E+00
DAV:  28    -0.891088683875E+03    0.34217E-03   -0.85942E-05  8904   0.751E-02    0.371E+00
DAV:  29    -0.891088174255E+03    0.50962E-03   -0.31582E-04 12064   0.145E-01    0.329E+00
DAV:  30    -0.891087728156E+03    0.44610E-03   -0.12529E-04  8792   0.120E-01    0.304E+00
DAV:  31    -0.891087369426E+03    0.35873E-03   -0.26995E-04 10864   0.100E-01    0.270E+00
DAV:  32    -0.891087342343E+03    0.27084E-04   -0.18579E-04 10344   0.122E-01    0.270E+00
DAV:  33    -0.891087220562E+03    0.12178E-03   -0.99038E-05  8704   0.629E-02    0.264E+00
DAV:  34    -0.891086646663E+03    0.57390E-03   -0.46106E-04 14528   0.106E-01    0.216E+00
DAV:  35    -0.891086222574E+03    0.42409E-03   -0.80388E-04 16184   0.117E-01    0.161E+00
DAV:  36    -0.891086166421E+03    0.56153E-04   -0.15929E-04 10408   0.752E-02    0.138E+00
DAV:  37    -0.891086075529E+03    0.90893E-04   -0.63213E-04 15640   0.100E-01    0.874E-01
DAV:  38    -0.891086119286E+03   -0.43758E-04   -0.12472E-04  9984   0.842E-02    0.644E-01
DAV:  39    -0.891086150208E+03   -0.30922E-04   -0.21374E-04 11624   0.687E-02    0.411E-01
DAV:  40    -0.891086181621E+03   -0.31413E-04   -0.59430E-05  8608   0.585E-02    0.308E-01
DAV:  41    -0.891086218744E+03   -0.37123E-04   -0.15160E-04  9968   0.494E-02    0.148E-01
DAV:  42    -0.891086264716E+03   -0.45972E-04   -0.35527E-05  7880   0.391E-02    0.965E-02
DAV:  43    -0.891086279362E+03   -0.14646E-04   -0.31807E-05  7768   0.257E-02    0.662E-02
DAV:  44    -0.891086291569E+03   -0.12207E-04   -0.19008E-05  7712   0.207E-02    0.416E-02
DAV:  45    -0.891086297675E+03   -0.61061E-05   -0.20120E-05  7680   0.159E-02    0.233E-02
DAV:  46    -0.891086297295E+03    0.38020E-06   -0.10172E-05  7680   0.262E-02
   1 F= -.89108630E+03 E0= -.89107167E+03  d E =-.292471E-01
```

### The Fermi surface

Counting the electrons on the fine mesh at 300 K puts the Fermi level +9 meV from VASP's. The sheets are:

| Band | Share of the zone filled | States per eV and cell | Speed (10⁶ m/s) | Width (eV) |
| --- | --- | --- | --- | --- |
| 186 | 0.831 | 2.85 | 0.33 | 1.51 |
| 187 | 0.135 | 2.31 | 0.40 | 0.83 |
| 188 | 0.034 | 0.468 | 0.50 | 1.00 |

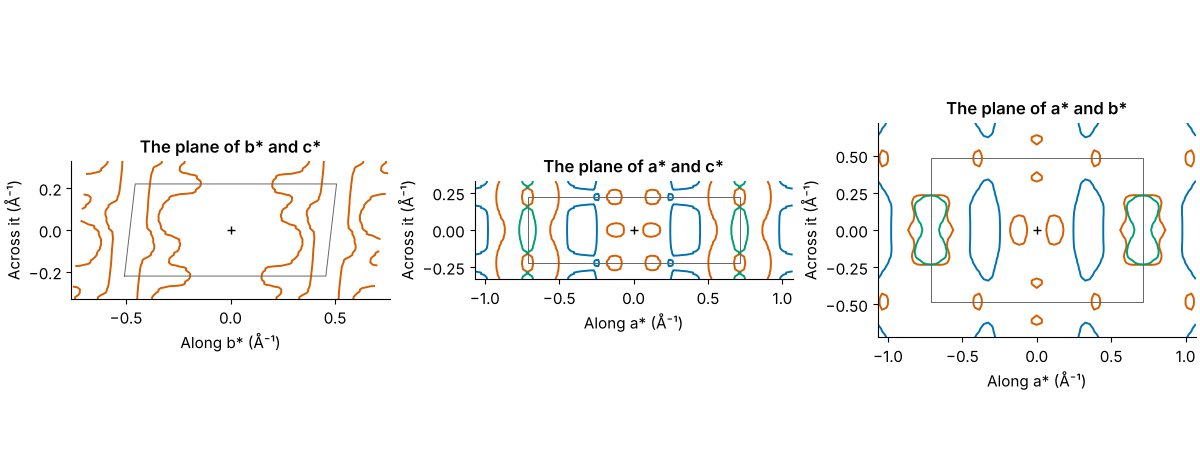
The Fermi surface of LuGa2W3 (S1), cut by three planes through Γ, which the cross marks. The grey outline is one cell of the reciprocal lattice, whose a*, b* and c* lie along the Cartesian directions (0.00, −1.00, 0.00), (−0.99, 0.00, −0.12) and (0.00, 0.00, −1.00). Colours tell the bands apart.

### Conduction

With one time τ between collisions, σ/τ = e² ∑ vv (−∂f/∂E) over a unit volume. At 300 K, in 10¹⁹ S/(m s), it is:

```
    8.725     0.000    -0.298
    0.000    16.609     0.000
   -0.298     0.000     5.695
```

Each principal value gives a plasma energy ħ√(σ/τε₀). With one free path λ instead, σ/λ is the same sum with each term over its speed. In 10¹⁴ S/m² it is:

```
    1.976     0.000    -0.061
    0.000     3.953     0.000
   -0.061     0.000     1.505
```

3 bands cross the Fermi level, with 0.23 states per eV and atom and a root mean square speed of 0.38×10⁶ m/s. The unscreened plasma energies along the principal axes are 1.7, 2.1 and 2.9 eV. The product of the resistivity and the free path is 40×10⁻¹⁶ Ω m², the inverse of the mean σ/λ, which is for grains side by side.

| T (K) | Fermi level (meV) | States per eV and atom | σ/τ (S/(m s)) | σ/τ on the coarser mesh | S (μV/K) | S on the coarser mesh |
| --- | --- | --- | --- | --- | --- | --- |
| 300 | +9 | 0.235 | 1.03×10²⁰ | 5.90×10¹⁹ | −11.4 | −8.0 |
| 600 | +4 | 0.220 | 1.03×10²⁰ | 6.07×10¹⁹ | −19.5 | −17.6 |
| 900 | 0 | 0.226 | 1.05×10²⁰ | 6.31×10¹⁹ | −21.2 | −20.4 |

### Limits

Two bands touch within 0.1 eV of the Fermi level. The Fourier series rounds that crossing, which tends to make the density of states too high and the speeds too low. Spin–orbit coupling, which is strong on W, may split bands and reshape the sheets. A mesh twice as coarse, on the same density, changes the mean σ/τ by 43%, and a Fourier series smooths the places where bands cross. Spin–orbit coupling is left out. The time between collisions wasn't calculated, since that needs the coupling to phonons, so no resistivity is predicted. One time for all carriers often gives a metal's Seebeck coefficient the wrong sign.
